# Field gradients at the nuclei: TlPd2Cl5, polymorph S1

The nominal charges in TlPd2Cl5 are Tl +1, Pd +2 and Cl -1.

A nucleus with a spin above 1/2 isn't spherical, so its energy depends on its direction in the gradient of the electric field at its site. That gradient is a traceless tensor, zero at a cubic site, and comes mostly from the atom's own p and d electrons close to the nucleus. It is therefore a sensitive mark of how a site is bonded. Its principal values are ordered so that |Vxx| ≤ |Vyy| ≤ |Vzz|, and it is described by Vzz and the asymmetry η = |Vxx − Vyy|/|Vzz|. The sign of Vzz means little where η is near 1.

VASP finds the tensor from the all-electron density that the PAW method rebuilds inside each atom. The structures are held as they were relaxed in r²SCAN+rVV10, and the dispersion term, which hardly touches the density, is left out here. Each run is made in r²SCAN and again in LAK, a meta-GGA of another design, and the difference is the error bar. Each functional has its own zero of total energy, so the two energies can't be compared. The bar shows how far a value hangs on the functional, and leaves out the error of the structure, vibrations and spin–orbit coupling. Like atoms' values are averaged. A gradient under 0.005×10²¹ V/m² is within the numerical noise, and gets no η or coupling.

The coupling C_Q = eQVzz/h sets the levels of H = h C_Q [3Iz² − I(I + 1) + η(Ix² − Iy²)]/(4I(2I − 1)), whose transitions in no magnetic field are the lines of quadrupole resonance. Nuclear constants, which are inputs: ³⁵Cl, spin 3/2, Q = -81.7 mb. The usual NMR nuclei of Tl have no quadrupole moment, so their gradients split no NMR line.

Polymorph S1 has the space group P-1 and 16 atoms in its cell.

For reference, PdCl2 and Tl2PdCl4 are relaxed in the same way and put through the same calculation. They made up the lowest mixture of competing phases at 0 K in the learned potential of the structure search. DFT may favour another mixture, so a sample that split could hold other phases, with other spectra.

Values at Pd are in VASP's tables but aren't used, since they hang on shells that this calculation treats poorly.

## TlPd2Cl5, polymorph S1

Within 0.02 Å its space group is P-1, and its cell of 16 atoms has these vectors in Å, which fix x, y and z: a₁ = (6.4357, 0.0366, -0.0180); a₂ = (-0.7127, 6.7578, 0.0215); a₃ = (-0.8326, -2.9950, 8.7275). Each atom's number in VASP's tables for this cell (a supercell has its own), its site and its fractional coordinates are:

```
  1 Cl1   0.88783 0.83964 0.10111
  2 Cl2   0.80505 0.14902 0.43818
  3 Cl3   0.38842 0.02544 0.18313
  4 Cl4   0.70436 0.67323 0.47986
  5 Cl1   0.11217 0.16036 0.89889
  6 Cl4   0.29564 0.32677 0.52014
  7 Cl5   0.33140 0.54998 0.19723
  8 Cl5   0.66860 0.45002 0.80277
  9 Cl2   0.19495 0.85098 0.56182
 10 Cl3   0.61158 0.97456 0.81688
 11 Pd1   0.44560 0.14736 0.67024
 12 Pd1   0.55440 0.85264 0.32976
 13 Pd2   0.09296 0.08164 0.30812
 14 Pd2   0.90704 0.91836 0.69188
 15 Tl1   0.79946 0.37516 0.12959
 16 Tl1   0.20054 0.62484 0.87041
```

| Site | Atoms in the cell | Neighbours (within 1.2 times either atom's nearest, as they are or scaled by covalent radii, with no atom but hydrogen between; a cation among anions lists only those) |
| --- | --- | --- |
| Cl1 | 2 | 1 Pd at 2.30 Å; 2 Tl at 3.20–3.25 Å; 1 Tl at 3.67 Å |
| Cl2 | 2 | 2 Pd at 2.31–2.34 Å; 1 Tl at 3.64 Å |
| Cl3 | 2 | 2 Pd at 2.31–2.32 Å; 2 Tl at 3.33–3.55 Å |
| Cl4 | 2 | 2 Pd at 2.32 Å; 1 Tl at 3.40 Å |
| Cl5 | 2 | 1 Pd at 2.31 Å; 3 Tl at 3.27–3.44 Å |
| Pd1 | 2 | 4 Cl at 2.31–2.34 Å |
| Pd2 | 2 | 4 Cl at 2.30–2.32 Å |
| Tl1 | 2 | 10 Cl at 3.20–3.67 Å |

The main run is in r²SCAN, on a 4×4×3 mesh of k-points. Its settings, its last cycles and its gradients are:

```
ENCUT = 600
LASPH = True
EDIFF = 3.2e-06
ISMEAR = 0
SIGMA = 0.03
METAGGA = R2SCAN
LEFG = True

       N       E                     dE             d eps       ncg     rms          rms(c)
DAV:   7    -0.265287633923E+03   -0.27744E-04   -0.28222E-04  8200   0.813E-02    0.356E-02
DAV:   8    -0.265287639513E+03   -0.55903E-05   -0.41518E-05  8576   0.486E-02    0.219E-02
DAV:   9    -0.265287638984E+03    0.52954E-06   -0.34868E-06  3512   0.255E-02
   1 F= -.26528764E+03 E0= -.26528764E+03  d E =-.197649-107

Electric field gradients (V/A^2)
---------------------------------------------------------------------
 ion       V_xx      V_yy      V_zz      V_xy      V_xz      V_yz
---------------------------------------------------------------------
   1     -52.218   -18.381    70.599    51.135    88.995   102.928
   2      98.404   -41.133   -57.271    92.365   -79.464    74.315
   3      79.753   -44.050   -35.703   -85.225   -49.701  -110.862
   4    -103.424    32.663    70.762   -39.971   136.522   -10.132
   5     -52.218   -18.381    70.599    51.135    88.995   102.928
   6    -103.424    32.663    70.762   -39.971   136.522   -10.132
   7     -25.140    37.457   -12.318    97.773    63.956   113.678
   8     -25.140    37.457   -12.318    97.773    63.956   113.678
   9      98.404   -41.133   -57.271    92.365   -79.464    74.315
  10      79.753   -44.050   -35.703   -85.225   -49.701  -110.862
  11     -39.661    71.396   -31.735     4.439   111.062   -16.460
  12     -39.661    71.396   -31.735     4.439   111.062   -16.460
  13      63.057   -88.108    25.051    30.909   -19.804    63.541
  14      63.057   -88.108    25.051    30.909   -19.804    63.541
  15      12.667    -0.162   -12.505    29.055    18.887     7.863
  16      12.667    -0.162   -12.505    29.055    18.887     7.863
```

For an error bar it is repeated in LAK, on a 4×4×3 mesh of k-points. Its settings, its last cycles and its gradients are:

```
ENCUT = 600
LASPH = True
EDIFF = 3.2e-06
ISMEAR = 0
SIGMA = 0.03
METAGGA = LAK
LEFG = True

       N       E                     dE             d eps       ncg     rms          rms(c)
DAV:   8     0.206745358743E+03    0.33567E-04   -0.10220E-04  8296   0.949E-02    0.276E-02
DAV:   9     0.206745370022E+03    0.11279E-04   -0.30958E-05  7200   0.449E-02    0.198E-02
DAV:  10     0.206745369614E+03   -0.40790E-06   -0.23170E-06  3264   0.248E-02
   1 F= 0.20674537E+03 E0= 0.20674537E+03  d E =-.308831E-19

Electric field gradients (V/A^2)
---------------------------------------------------------------------
 ion       V_xx      V_yy      V_zz      V_xy      V_xz      V_yz
---------------------------------------------------------------------
   1     -49.399   -17.790    67.189    47.608    86.132    96.126
   2      91.625   -37.323   -54.302    85.842   -73.101    68.849
   3      75.051   -41.445   -33.606   -80.155   -47.066  -103.236
   4     -95.033    28.658    66.376   -37.957   126.657   -10.307
   5     -49.399   -17.790    67.189    47.608    86.132    96.126
   6     -95.033    28.658    66.376   -37.957   126.657   -10.307
   7     -23.606    35.129   -11.524    92.045    58.403   106.719
   8     -23.606    35.129   -11.524    92.045    58.403   106.719
   9      91.625   -37.323   -54.302    85.842   -73.101    68.849
  10      75.051   -41.445   -33.606   -80.155   -47.066  -103.236
  11     -42.138    75.352   -33.214     6.441   118.033   -15.573
  12     -42.138    75.352   -33.214     6.441   118.033   -15.573
  13      66.676   -95.152    28.476    34.105   -19.232    68.528
  14      66.676   -95.152    28.476    34.105   -19.232    68.528
  15      11.731     0.577   -12.308    25.966    17.004     7.264
  16      11.731     0.577   -12.308    25.966    17.004     7.264
```

At Cl5, atom 7 of the table, the tensor's principal values are -82.75, -108.73 and 191.48 V/Å². As 1 V/Å² is 10²⁰ V/m², Vzz = 19.148×10²¹ V/m², and η = |-8.275 − (-10.873)|/19.148 = 0.14. Its coupling is C_Q = eQVzz/h = 0.02418 × (-81.7) × (19.148) = -37.826 MHz.

| Site | Atoms | Vzz (10²¹ V/m²) | η |
| --- | --- | --- | --- |
| Cl1 | 2 | +18.291 ± 0.978 | 0.09 ± 0.02 |
| Cl2 | 2 | -17.717 ± 1.301 | 0.73 ± <0.01 |
| Cl3 | 2 | -18.571 ± 1.180 | 0.33 ± <0.01 |
| Cl4 | 2 | -18.255 ± 1.392 | 0.67 ± 0.02 |
| Cl5 | 2 | +19.148 ± 1.239 | 0.14 ± 0.01 |
| Tl1 | 2 | +4.302 ± 0.408 | 0.27 ± 0.02 |

| Site | Nucleus | C_Q (MHz) | Lines with no applied or hyperfine field (MHz) |
| --- | --- | --- | --- |
| Cl1 | ³⁵Cl | -36.1 ± 1.9 | 18.1 |
| Cl2 | ³⁵Cl | +35.0 ± 2.6 | 19.0 |
| Cl3 | ³⁵Cl | +36.7 ± 2.3 | 18.7 |
| Cl4 | ³⁵Cl | +36.1 ± 2.7 | 19.3 |
| Cl5 | ³⁵Cl | -37.8 ± 2.4 | 19.0 |

## PdCl2, a competing phase

Within 0.02 Å its space group is P21/c, and its cell of 6 atoms has these vectors in Å, which fix x, y and z: a₁ = (0.0000, -3.8362, 0.0000); a₂ = (-5.5138, 0.0000, 0.0070); a₃ = (1.9690, 0.0000, -6.1450). Each atom's number in VASP's tables for this cell (a supercell has its own), its site and its fractional coordinates are:

```
  1 Cl1   0.75812 0.24234 0.18519
  2 Cl1   0.25812 0.75766 0.31481
  3 Cl1   0.24188 0.75766 0.81481
  4 Cl1   0.74188 0.24234 0.68519
  5 Pd1   0.00000 0.50000 0.00000
  6 Pd1   0.50000 0.50000 0.50000
```

| Site | Atoms in the cell | Neighbours (within 1.2 times either atom's nearest, as they are or scaled by covalent radii, with no atom but hydrogen between; a cation among anions lists only those) |
| --- | --- | --- |
| Cl1 | 4 | 2 Pd at 2.31 Å |
| Pd1 | 2 | 4 Cl at 2.31 Å |

The main run is in r²SCAN, on a 6×5×4 mesh of k-points. Its settings, its last cycles and its gradients are:

```
ENCUT = 600
LASPH = True
EDIFF = 1.2e-06
ISMEAR = 0
SIGMA = 0.03
METAGGA = R2SCAN
LEFG = True

       N       E                     dE             d eps       ncg     rms          rms(c)
DAV:   7    -0.710833968318E+02    0.25436E-05   -0.20614E-05  5424   0.579E-02    0.759E-03
DAV:   8    -0.710833989589E+02   -0.21271E-05   -0.79461E-07  2816   0.163E-02    0.313E-03
DAV:   9    -0.710833985215E+02    0.43743E-06   -0.60772E-07  2792   0.134E-02
   1 F= -.71083399E+02 E0= -.71083399E+02  d E =-.130357E-36

Electric field gradients (V/A^2)
---------------------------------------------------------------------
 ion       V_xx      V_yy      V_zz      V_xy      V_xz      V_yz
---------------------------------------------------------------------
   1      40.788   -98.414    57.626    41.576   -10.058  -150.621
   2      40.788   -98.414    57.626   -41.576   -10.058   150.621
   3      40.788   -98.414    57.626    41.576   -10.058  -150.621
   4      40.788   -98.414    57.626   -41.576   -10.058   150.621
   5      23.326   -89.362    66.036    94.035   -19.050    34.118
   6      23.326   -89.362    66.036   -94.035   -19.050   -34.118
```

For an error bar it is repeated in LAK, on a 6×5×4 mesh of k-points. Its settings, its last cycles and its gradients are:

```
ENCUT = 600
LASPH = True
EDIFF = 1.2e-06
ISMEAR = 0
SIGMA = 0.03
METAGGA = LAK
LEFG = True

       N       E                     dE             d eps       ncg     rms          rms(c)
DAV:   8     0.496754756654E+02   -0.14134E-05   -0.12036E-05  4160   0.298E-02    0.129E-02
DAV:   9     0.496754812721E+02    0.56067E-05   -0.24116E-06  2800   0.221E-02    0.311E-03
DAV:  10     0.496754824331E+02    0.11610E-05   -0.10864E-06  2792   0.159E-02
   1 F= 0.49675482E+02 E0= 0.49675482E+02  d E =-.174744E-86

Electric field gradients (V/A^2)
---------------------------------------------------------------------
 ion       V_xx      V_yy      V_zz      V_xy      V_xz      V_yz
---------------------------------------------------------------------
   1      36.168   -90.019    53.851    38.826   -10.278  -141.082
   2      36.168   -90.019    53.851   -38.826   -10.278   141.082
   3      36.168   -90.019    53.851    38.826   -10.278  -141.082
   4      36.168   -90.019    53.851   -38.826   -10.278   141.082
   5      19.922   -89.845    69.923   100.377   -21.800    36.041
   6      19.922   -89.845    69.923  -100.377   -21.800   -36.041
```

At Cl1, atom 1 of the table, the tensor's principal values are 36.73, 157.25 and -193.98 V/Å². As 1 V/Å² is 10²⁰ V/m², Vzz = -19.398×10²¹ V/m², and η = |3.673 − (15.725)|/19.398 = 0.62. Its coupling is C_Q = eQVzz/h = 0.02418 × (-81.7) × (-19.398) = 38.320 MHz.

| Site | Atoms | Vzz (10²¹ V/m²) | η |
| --- | --- | --- | --- |
| Cl1 | 4 | -19.398 ± 1.393 | 0.62 ± 0.02 |

| Site | Nucleus | C_Q (MHz) | Lines with no applied or hyperfine field (MHz) |
| --- | --- | --- | --- |
| Cl1 | ³⁵Cl | +38.3 ± 2.8 | 20.4 |

## Tl2PdCl4, a competing phase

Within 0.02 Å its space group is P4/mmm, and its cell of 7 atoms has these vectors in Å, which fix x, y and z: a₁ = (0.0000, 0.0000, 4.1454); a₂ = (7.0760, 0.0000, 0.0000); a₃ = (0.0000, 7.0760, 0.0000). Each atom's number in VASP's tables for this cell (a supercell has its own), its site and its fractional coordinates are:

```
  1 Cl1   0.00000 0.26870 0.26870
  2 Cl1   0.00000 0.73130 0.26870
  3 Cl1   0.00000 0.26870 0.73130
  4 Cl1   0.00000 0.73130 0.73130
  5 Pd1   0.00000 0.50000 0.50000
  6 Tl1   0.50000 0.00000 0.50000
  7 Tl1   0.50000 0.50000 0.00000
```

| Site | Atoms in the cell | Neighbours (within 1.2 times either atom's nearest, as they are or scaled by covalent radii, with no atom but hydrogen between; a cation among anions lists only those) |
| --- | --- | --- |
| Cl1 | 4 | 1 Pd at 2.31 Å; 4 Tl at 3.25 Å |
| Pd1 | 1 | 4 Cl at 2.31 Å |
| Tl1 | 2 | 8 Cl at 3.25 Å |

The main run is in r²SCAN, on a 6×4×4 mesh of k-points. Its settings, its last cycles and its gradients are:

```
ENCUT = 600
LASPH = True
EDIFF = 1.4e-06
ISMEAR = 0
SIGMA = 0.03
METAGGA = R2SCAN
LEFG = True

       N       E                     dE             d eps       ncg     rms          rms(c)
DAV:   8    -0.158812764721E+03   -0.79247E-05   -0.44338E-06  2382   0.275E-02    0.778E-03
DAV:   9    -0.158812769703E+03   -0.49828E-05   -0.94864E-06  2336   0.229E-02    0.289E-03
DAV:  10    -0.158812769772E+03   -0.68507E-07   -0.65925E-07  1670   0.112E-02
   1 F= -.15881277E+03 E0= -.15881277E+03  d E =-.459210E-37

Electric field gradients (V/A^2)
---------------------------------------------------------------------
 ion       V_xx      V_yy      V_zz      V_xy      V_xz      V_yz
---------------------------------------------------------------------
   1      35.020    35.020   -70.039   121.351    -0.000     0.000
   2      35.020    35.020   -70.039  -121.351     0.000    -0.000
   3      35.020    35.020   -70.039  -121.351    -0.000    -0.000
   4      35.020    35.020   -70.039   121.351     0.000     0.000
   5      65.593    65.593  -131.185     0.000     0.000     0.000
   6       0.800    27.589   -28.389     0.000     0.000    -0.000
   7      27.589     0.800   -28.389     0.000    -0.000     0.000
```

For an error bar it is repeated in LAK, on a 6×4×4 mesh of k-points. Its settings, its last cycles and its gradients are:

```
ENCUT = 600
LASPH = True
EDIFF = 1.4e-06
ISMEAR = 0
SIGMA = 0.03
METAGGA = LAK
LEFG = True

       N       E                     dE             d eps       ncg     rms          rms(c)
DAV:   9     0.132073099058E+03   -0.68779E-04   -0.80656E-05  2790   0.454E-02    0.134E-02
DAV:  10     0.132073080318E+03   -0.18740E-04   -0.27744E-05  2471   0.286E-02    0.475E-03
DAV:  11     0.132073079348E+03   -0.96929E-06   -0.25748E-06  2314   0.123E-02
   1 F= 0.13207308E+03 E0= 0.13207308E+03  d E =-.185061E-11

Electric field gradients (V/A^2)
---------------------------------------------------------------------
 ion       V_xx      V_yy      V_zz      V_xy      V_xz      V_yz
---------------------------------------------------------------------
   1      31.736    31.736   -63.473   117.152    -0.000    -0.000
   2      31.736    31.736   -63.473  -117.152     0.000     0.000
   3      31.736    31.736   -63.473  -117.152     0.000     0.000
   4      31.736    31.736   -63.473   117.152    -0.000    -0.000
   5      67.227    67.227  -134.454     0.000     0.000     0.000
   6       0.900    23.425   -24.325     0.000    -0.000     0.000
   7      23.425     0.900   -24.325     0.000     0.000    -0.000
```

At Cl1, atom 1 of the table, the tensor's principal values are -70.04, -86.33 and 156.37 V/Å². As 1 V/Å² is 10²⁰ V/m², Vzz = 15.637×10²¹ V/m², and η = |-7.004 − (-8.633)|/15.637 = 0.10. Its coupling is C_Q = eQVzz/h = 0.02418 × (-81.7) × (15.637) = -30.891 MHz.

| Site | Atoms | Vzz (10²¹ V/m²) | η |
| --- | --- | --- | --- |
| Cl1 | 4 | +15.637 ± 0.748 | 0.10 ± 0.04 |
| Tl1 | 2 | -2.839 ± 0.406 | 0.94 ± 0.02 |

| Site | Nucleus | C_Q (MHz) | Lines with no applied or hyperfine field (MHz) |
| --- | --- | --- | --- |
| Cl1 | ³⁵Cl | -30.9 ± 1.5 | 15.5 |

## Pictures

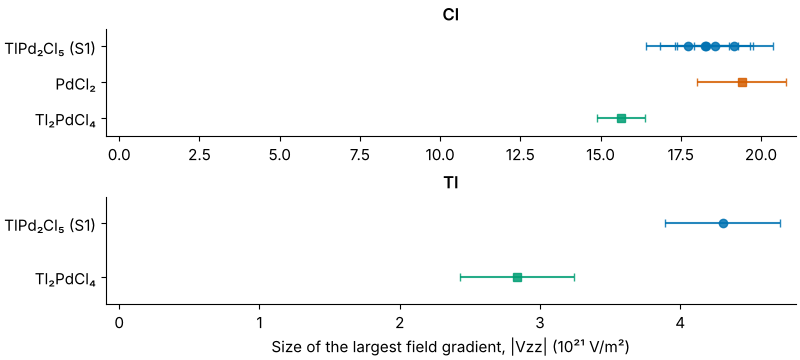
The size of the largest principal field gradient, |Vzz|, at each site of TlPd2Cl5 (S1), as circles, and of its competing phases, as squares, in VASP's r²SCAN. A bar is the change to LAK. Each element has its own scale.

## Wall times

Each is the whole time from the start to the converged result. Like runs can differ several times over from one machine to another.

```
VASP, r²SCAN, field gradients, TlPd2Cl5 (S1), 16 atoms, 600 eV, 4×4×3 k-points: 3.8 min on 16 virtual CPU cores (Intel(R) Xeon(R) Processor)
VASP, LAK, field gradients, TlPd2Cl5 (S1), 16 atoms, 600 eV, 4×4×3 k-points: 8.0 min on 16 virtual CPU cores (Intel(R) Xeon(R) Processor)
VASP, r²SCAN, field gradients, PdCl2, 6 atoms, 600 eV, 6×5×4 k-points: 0.73 min on 16 virtual CPU cores (AMD EPYC)
VASP, LAK, field gradients, PdCl2, 6 atoms, 600 eV, 6×5×4 k-points: 0.85 min on 16 virtual CPU cores (AMD EPYC)
VASP, r²SCAN, field gradients, Tl2PdCl4, 7 atoms, 600 eV, 6×4×4 k-points: 1.1 min on 16 virtual CPU cores (Intel(R) Xeon(R) Processor @ 2.80GHz)
VASP, LAK, field gradients, Tl2PdCl4, 7 atoms, 600 eV, 6×4×4 k-points: 1.4 min on 16 virtual CPU cores (Intel(R) Xeon(R) Processor @ 2.80GHz)
```

## Warnings and later runs

These are from the report's output for this calculation, and apply here too.

Warning: VASP freezes the atoms' inner shells, so their response is missing from its field gradients, and from their ±. In tests with a second program, our DFT code, freezing them usually left the gradients too small at Tl, often by more than such a ±. Any quadrupole coupling, splitting or resonance there would share that error.

Further known sources of error: the PAW files or their frozen cores.
